# The vibrations of AgB3PbF12

The nominal charges in AgB3PbF12 are Ag +1, B +3, Pb +2 and F -1. These are the harmonic vibrations of its low states, in a learned interatomic potential.

## S1, at 0.0 meV/atom

Harmonic phonons, in a supercell of 68 atoms: the mean frequency is 12.44 THz and the highest 35.47 THz.
This small supercell only interpolates most wave vectors, so imaginary modes in it are weak evidence of instability. They came out at q = (0, 0.5, 0), 1.46i THz (its cell is too large to follow); q = (0, 0, 0.5), 1.45i THz (its cell is too large to follow); q = (0.5, 0, 0.5), 1.18i THz (its cell is too large to follow); q = (0.5, 0.5, 0), 0.99i THz (its cell is too large to follow).
On the mesh, 1.8% of the modes came out below 0.3i THz. Imaginary modes count as real in what follows.
The zero-point energy is 77.4 meV/atom. The vibrational free energy is 32.0 meV/atom at 300 K and -212.7 at 900 K, with entropies of 3.16 and 5.93 k per atom.

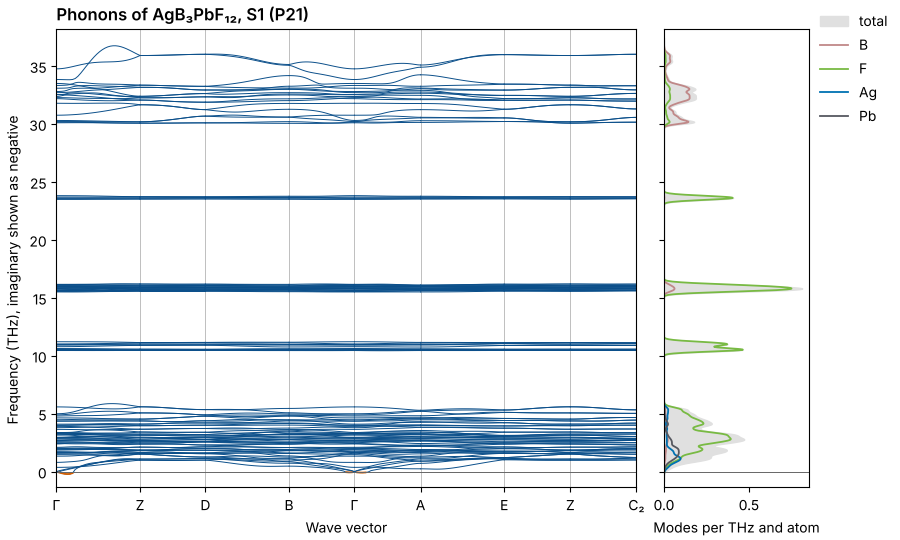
The phonon dispersion of S1, the lowest state, and its density of states by element, from finite displacements in a supercell of 544 atoms in the learned potential, with no splitting of longitudinal and transverse optical modes at Γ. A branch dips to 0.22i THz, but only where it is interpolated: at the wave vectors that the supercell holds, none is imaginary. The search's smaller supercell had given 1.46i THz at q = (0, 0.5, 0), which this one doesn't bear out. The top tenth of the frequency range, which ends near 36.7 THz, is 80% B and 20% F by kinetic energy, and the lowest 15% of the modes are 48% F, 25% Ag and 24% Pb.

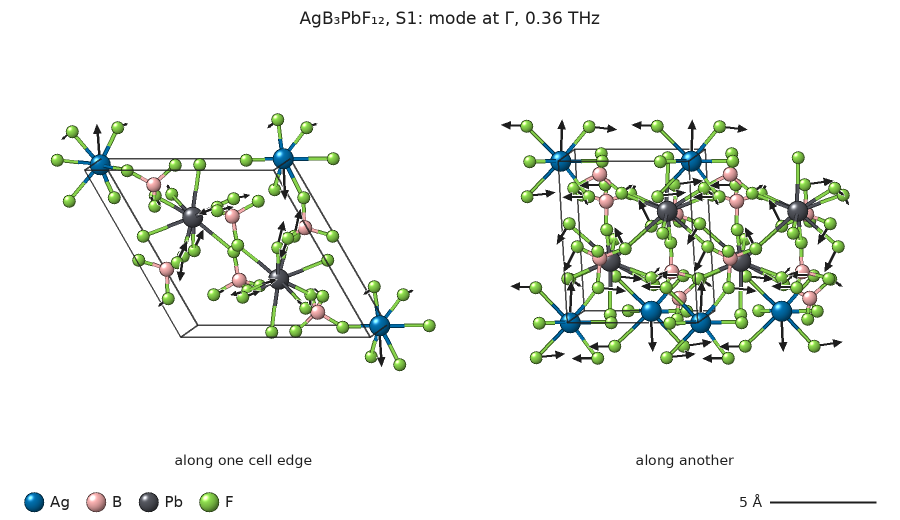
The lowest optical mode at Γ, in S1: 0.36 THz (12 cm⁻¹). By kinetic energy it is 69% Ag and 30% F. The arrows give the atoms' displacements, much enlarged and seen along two edges of the cell. Those under 15% of the largest are left out.

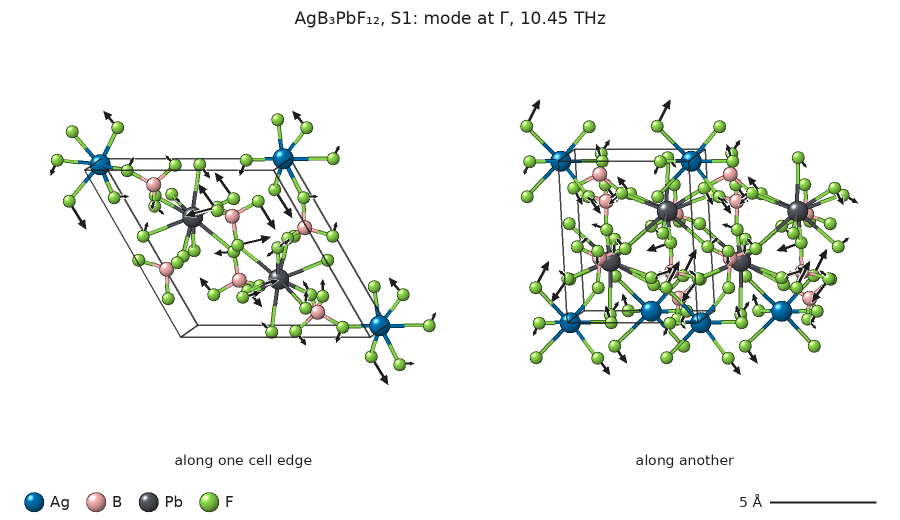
The mode at Γ in which F carries most of the motion, in S1: 10.45 THz (349 cm⁻¹). By kinetic energy it is 100% F. The arrows give the atoms' displacements, much enlarged and seen along two edges of the cell. Those under 15% of the largest are left out.

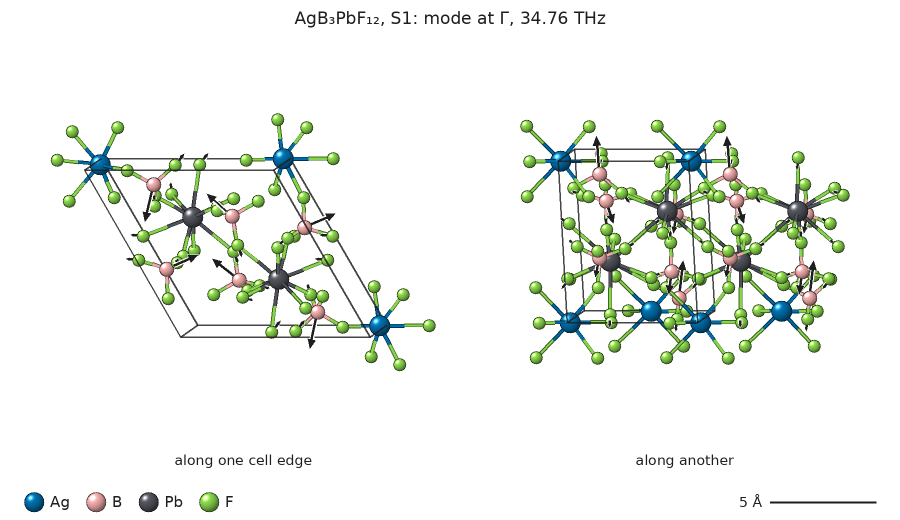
The highest mode at Γ, in S1: 34.76 THz (1159 cm⁻¹). By kinetic energy it is 78% B and 22% F. The arrows give the atoms' displacements, much enlarged and seen along two edges of the cell. Those under 15% of the largest are left out.

## S2, at 0.0 meV/atom

Harmonic phonons, in a supercell of 68 atoms: the mean frequency is 12.44 THz and the highest 35.50 THz.
This small supercell only interpolates most wave vectors, so imaginary modes in it are weak evidence of instability. They came out at q = (0, 0.5, 0), 1.53i THz (its cell is too large to follow); q = (0, 0, 0.5), 1.48i THz (its cell is too large to follow); q = (0.5, 0, 0.5), 1.14i THz (its cell is too large to follow); q = (0.5, 0.5, 0), 0.99i THz (its cell is too large to follow).
On the mesh, 2.1% of the modes came out below 0.3i THz. Imaginary modes count as real in what follows.
The zero-point energy is 77.4 meV/atom. The vibrational free energy is 32.1 meV/atom at 300 K and -212.2 at 900 K, with entropies of 3.15 and 5.93 k per atom.

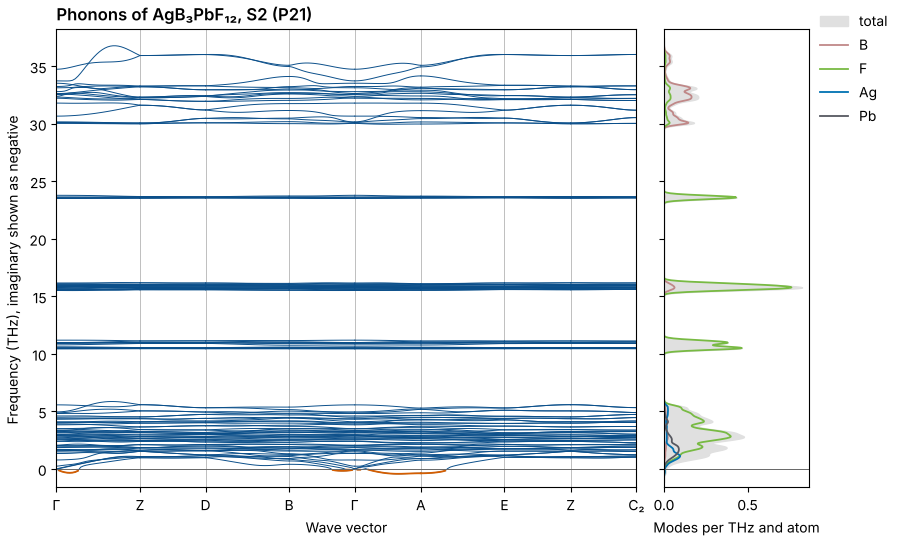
The phonon dispersion of S2, at 0.0 meV/atom, and its density of states by element, from finite displacements in a supercell of 544 atoms in the learned potential, with no splitting of longitudinal and transverse optical modes at Γ. Branches fall to 0.42i THz, and 0.1% of all modes lie below 0.3i THz, so it is dynamically unstable. The top tenth of the frequency range, which ends near 36.8 THz, is 80% B and 20% F by kinetic energy.

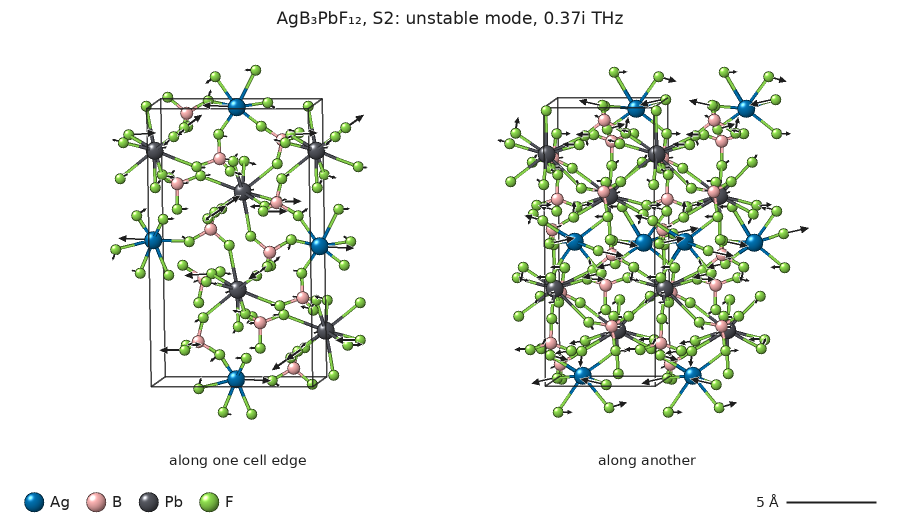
The softest mode of S2 among the wave vectors that the supercell holds, 0.37i THz at q = (0, 0.5, 0.5) in the primitive cell's axes, which is 61% Ag and 33% F by kinetic energy. Moved along it and relaxed, the structure fell by 0.3 meV/atom. The arrows give the atoms' displacements, much enlarged and seen along two edges of the cell. Those under 15% of the largest are left out.

## S3, at +0.2 meV/atom

Harmonic phonons, in a supercell of 68 atoms: the mean frequency is 12.44 THz and the highest 35.62 THz.
This small supercell only interpolates most wave vectors, so imaginary modes in it are weak evidence of instability. They came out at q = (0, 0.5, 0), 1.53i THz (its cell is too large to follow); q = (0, 0.5, 0.5), 1.46i THz (its cell is too large to follow); q = (0.5, 0.5, 0.5), 0.97i THz (its cell is too large to follow); q = (0.5, 0.5, 0), 0.87i THz (its cell is too large to follow).
On the mesh, 1.8% of the modes came out below 0.3i THz. Imaginary modes count as real in what follows.
The zero-point energy is 77.3 meV/atom. The vibrational free energy is 32.0 meV/atom at 300 K and -212.7 at 900 K, with entropies of 3.16 and 5.93 k per atom.

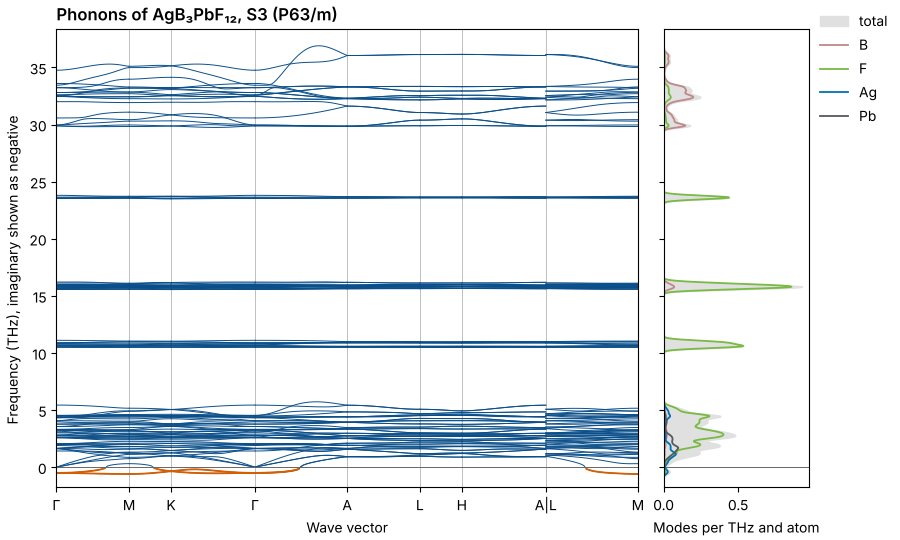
The phonon dispersion of S3, at +0.2 meV/atom, and its density of states by element, from finite displacements in a supercell of 544 atoms in the learned potential, with no splitting of longitudinal and transverse optical modes at Γ. Branches fall to 0.60i THz, and 0.5% of all modes lie below 0.3i THz, so it is dynamically unstable. The top tenth of the frequency range, which ends near 36.9 THz, is 80% B and 20% F by kinetic energy.

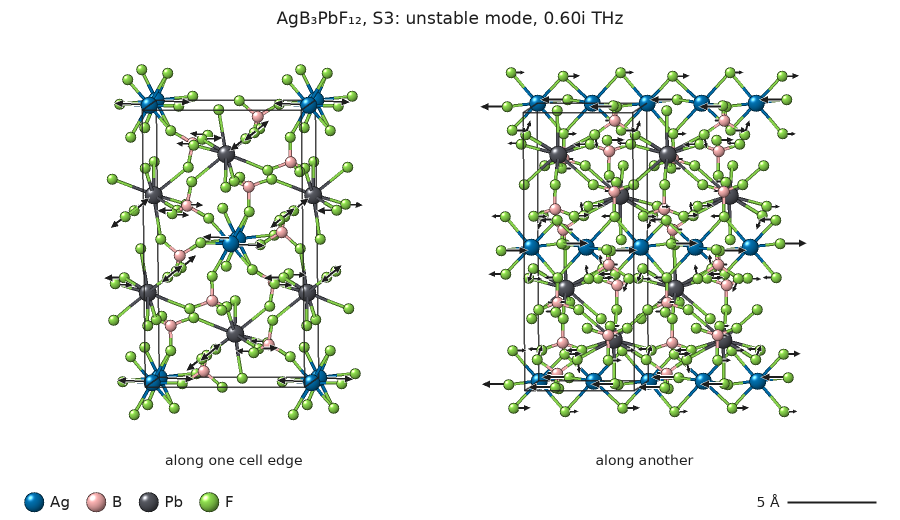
The softest mode of S3 among the wave vectors that the supercell holds, 0.60i THz at q = (0, 0, 0.5) in the primitive cell's axes, which is 67% Ag and 31% F by kinetic energy. Moved along it and relaxed, the structure fell by 0.5 meV/atom. The arrows give the atoms' displacements, much enlarged and seen along two edges of the cell. Those under 15% of the largest are left out.
